# Isotope shifts of the vibrations: ErAs3O9, polymorph S2

The nominal charges in ErAs3O9 are Er +3, As +5 and O -2.

The modes are from r²SCAN+rVV10, in our DFT code. The log of the vibrations tells of the 4f electrons.

Changing an isotope changes the masses and leaves the force constants alone, so the shifts show which atoms each line belongs to. The dynamical matrix was built again from the force constants that were calculated for the vibrations at Γ, with each of the elements below in turn given another mass, and modes were paired by the overlap of their eigenvectors. A star marks a pair whose squared overlap is under 0.7, where the new mass mixes neighbouring modes and the shift means little. The masses are physical constants.

| Element | Usual mass (amu) | Substituted mass (amu) |
| --- | --- | --- |
| O | 15.999 | 17.999 |

| cm⁻¹ | Symmetry | O's share (%), and shift with ¹⁸O (cm⁻¹) |
| --- | --- | --- |
| 79.9 | Eg | 11, -0.53 |
| 116.2 | Eu | 20, -1.46 |
| 137.7 | A1g | 1, -0.05 |
| 151.8 | Eg | 32, -2.94 |
| 153.2 | Eu | 38, -3.49 |
| 154.6 | A2u | 25, -2.31 |
| 158.1 | A1u | 13, -1.31 |
| 163.9 | A2g | 11, -1.11 |
| 189.3 | A2g | 6, -0.71 |
| 241.0 | Eg | 69, -9.88 |
| 250.1 | A2u | 97, -13.92 |
| 265.3 | Eu | 50, -8.01 |
| 282.7 | A1g | 94, -15.36 |
| 292.6 | Eg | 81, -13.85 |
| 320.4 | Eu | 73, -13.77 |
| 325.9 | Eg | 67, -12.81 |
| 334.8 | A2u | 83, -16.06 |
| 342.0 | A1g | 52, -10.99 |
| 356.1 | Eu | 83, -16.66 |
| 374.5 | Eg | 74, -15.37 |
| 380.8 | Eu | 61, -13.00 |
| 405.3 | A2u | 62, -15.94 |
| 407.1 | A1g | 92, -21.21 |
| 413.1 | Eg | 11, -2.60 |
| 451.9 | A1u | 97, -24.96 |
| 453.2 | A1g | 90, -23.15 |
| 462.4 | A2u | 68, -16.90 |
| 471.5 | A2g | 99, -26.79 |
| 513.1 | Eu | 84, -24.61 |
| 514.0 | Eg | 97, -28.34 |
| 516.0 | A2g | 91, -26.68 |
| 564.3 | A1u | 91, -29.34 |
| 569.7 | Eu | 94, -30.83 |
| 584.7 | Eg | 86, -29.06 |
| 607.5 | Eu | 94, -32.55 |
| 624.1 | Eg | 90, -31.59 |
| 628.5 | A2u | 68, -24.40 |
| 630.0 | Eu | 93, -33.23 |
| 668.6 | A2g | 93, -35.50 |
| 682.1 | A2u | 81, -30.75 |
| 687.6 | A1g | 74, -28.94 |
| 720.4 | Eu | 85, -34.76 |
| 721.3 | A1u | 99, -40.74 |
| 725.6 | Eg | 91, -37.71 |
| 736.3 | A1g | 99, -41.52 |
| 744.7 | Eu | 98, -41.39 |
| 751.6 | Eg | 95, -40.69 |
| 759.1 | Eg | 97, -41.73 |
| 760.5 | A1g | 98, -42.52 |
| 781.3 | A2u | 90, -39.82 |

For a small change of mass, or a mode that the element dominates, and unless the mode mixes with a near one of its own symmetry, a shift is close to ω[√(1 − s(1 − m/m′)) − 1], where m and m′ are the two masses and s is the element's share of the kinetic energy. That is exact for a diatomic molecule, and for any mode to first order in the change of mass. For the mode at 761 cm⁻¹ (A1g) with ¹⁸O that is 760.5 × [√(1 − 0.982 × 0.1111) − 1] = -42.70 cm⁻¹, against -42.52 from the whole matrix. The shifts are harmonic, and leave out the change of volume and the disorder of a mixture of isotopes.

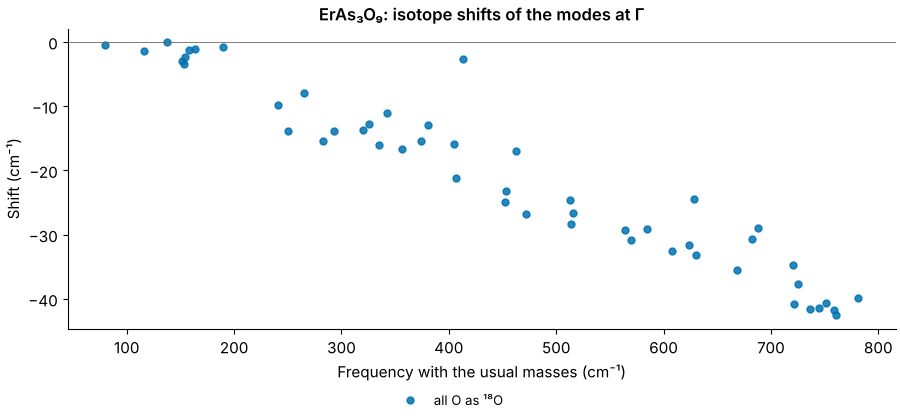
How far each real mode at Γ of polymorph S2 of ErAs3O9 moves when all atoms of one element are given another isotope's mass.
